# Fermi surface and conduction: TbNd2Zr3, polymorph F1

The bands are VASP's, in r²SCAN, with a Hubbard U where the polymorph has one.

TbNd2Zr3 is treated as an alloy, with no charges.

## Fermi surface and conduction of TbNd2Zr3 (F1)

The values are those of state F1-1, which stands for 99% of the polymorph at 300 K. The other orderings are left out.

The cell, in Å, is the one relaxed in r²SCAN+rVV10, with 24 atoms. Tensors are in its Cartesian frame.

```
    0.0000     0.0000    -5.1946
    0.0000    -5.5035     0.0000
  -24.1444     0.0000     0.0000
```

The density was found in r²SCAN without spin polarisation or U, in VASP, with plane waves to 500 eV on a 6×6×2 mesh. The levels were then calculated on a 14×12×4 mesh, at 168 distinct points, and BoltzTraP2's Fourier series carried them to a 99×99×21 one. All that took 5864 s on 16 CPUs (AMD EPYC). These are the levels of the 8 bands that come nearest to the Fermi level, in eV from VASP's value of it, at the 120 points where one is nearest.

| k | Band 129 | Band 131 | Band 132 | Band 133 | Band 134 | Band 135 | Band 136 | Band 137 |
| --- | --- | --- | --- | --- | --- | --- | --- | --- |
| (0.286, 0, 0.25) | −0.475 | −0.374 | −0.289 | −0.243 | −0.150 | −0.071 | −0.063 | 0.000 |
| (0.5, 0.083, 0.25) | −0.269 | −0.157 | −0.157 | −0.066 | −0.066 | 0.000 | 0.000 | 0.056 |
| (0.214, 0.5, 0.25) | −0.419 | −0.152 | −0.152 | 0.000 | 0.000 | 0.230 | 0.230 | 0.378 |
| (0, 0.25, 0.5) | −0.485 | −0.405 | −0.292 | −0.287 | −0.175 | −0.154 | 0.000 | 0.176 |
| (0.214, 0.083, 0) | −0.503 | −0.447 | −0.365 | −0.359 | −0.233 | −0.073 | −0.001 | 0.193 |
| (0.071, 0.25, 0.25) | −0.501 | −0.400 | −0.327 | −0.324 | −0.159 | −0.142 | 0.001 | 0.180 |
| (0.5, 0.417, 0.25) | −0.120 | −0.001 | −0.001 | 0.253 | 0.253 | 0.322 | 0.322 | 0.449 |
| (0.429, 0, 0) | −0.273 | −0.226 | −0.164 | −0.155 | −0.133 | −0.082 | 0.002 | 0.024 |
| (0, 0.333, 0) | −0.400 | −0.335 | −0.324 | −0.272 | −0.252 | −0.081 | −0.049 | 0.002 |
| (0.429, 0.083, 0.25) | −0.269 | −0.214 | −0.161 | −0.132 | −0.081 | −0.069 | −0.022 | 0.002 |
| (0.214, 0.333, 0.25) | −0.376 | −0.296 | −0.224 | −0.144 | −0.018 | 0.002 | 0.110 | 0.300 |
| (0.286, 0.417, 0.5) | −0.273 | −0.104 | −0.087 | −0.002 | 0.032 | 0.284 | 0.290 | 0.382 |
| (0.357, 0.333, 0) | −0.245 | −0.093 | −0.003 | 0.010 | 0.170 | 0.216 | 0.242 | 0.286 |
| (0.357, 0, 0.5) | −0.328 | −0.256 | −0.207 | −0.153 | −0.115 | −0.080 | −0.072 | 0.003 |
| (0.143, 0.333, 0.5) | −0.439 | −0.386 | −0.333 | −0.257 | −0.151 | −0.033 | −0.003 | 0.267 |
| (0, 0, 0) | −0.765 | −0.506 | −0.414 | −0.219 | 0.004 | 0.129 | 0.373 | 0.380 |
| (0.357, 0.083, 0) | −0.399 | −0.206 | −0.154 | −0.147 | −0.090 | −0.086 | −0.004 | 0.022 |
| (0.071, 0.083, 0.25) | −0.679 | −0.498 | −0.384 | −0.271 | −0.085 | 0.004 | 0.242 | 0.289 |
| (0, 0.333, 0.25) | −0.425 | −0.362 | −0.282 | −0.280 | −0.251 | −0.099 | −0.022 | 0.004 |
| (0.5, 0.5, 0.5) | 0.004 | 0.004 | 0.004 | 0.312 | 0.312 | 0.312 | 0.312 | 0.494 |
| (0.286, 0, 0.5) | −0.490 | −0.345 | −0.337 | −0.199 | −0.170 | −0.063 | −0.037 | −0.005 |
| (0, 0.333, 0.5) | −0.435 | −0.371 | −0.292 | −0.258 | −0.250 | −0.106 | −0.005 | 0.005 |
| (0.071, 0.5, 0.5) | −0.381 | −0.103 | −0.103 | 0.005 | 0.005 | 0.071 | 0.071 | 0.170 |
| (0.071, 0.5, 0.25) | −0.399 | −0.099 | −0.099 | 0.006 | 0.006 | 0.070 | 0.070 | 0.164 |
| (0.214, 0, 0) | −0.509 | −0.449 | −0.440 | −0.395 | −0.140 | −0.100 | 0.007 | 0.156 |
| (0.5, 0, 0) | −0.271 | −0.157 | −0.157 | −0.083 | −0.083 | −0.007 | −0.007 | 0.072 |
| (0.429, 0.25, 0) | −0.271 | −0.185 | −0.049 | 0.007 | 0.067 | 0.095 | 0.227 | 0.244 |
| (0.214, 0.083, 0.25) | −0.590 | −0.476 | −0.355 | −0.300 | −0.213 | −0.085 | 0.007 | 0.159 |
| (0, 0, 0.5) | −0.656 | −0.558 | −0.306 | −0.158 | −0.037 | −0.007 | 0.209 | 0.380 |
| (0.286, 0.167, 0.5) | −0.379 | −0.326 | −0.278 | −0.203 | −0.119 | −0.100 | −0.007 | 0.200 |
| (0.357, 0.333, 0.5) | −0.164 | −0.045 | −0.018 | 0.007 | 0.071 | 0.190 | 0.254 | 0.307 |
| (0.429, 0.083, 0) | −0.253 | −0.169 | −0.141 | −0.109 | −0.086 | −0.049 | −0.026 | 0.008 |
| (0.071, 0.5, 0) | −0.411 | −0.095 | −0.095 | 0.008 | 0.008 | 0.069 | 0.069 | 0.155 |
| (0.286, 0.417, 0.25) | −0.320 | −0.101 | −0.009 | 0.027 | 0.094 | 0.245 | 0.297 | 0.372 |
| (0.214, 0.417, 0.25) | −0.404 | −0.240 | −0.127 | −0.019 | 0.010 | 0.141 | 0.232 | 0.315 |
| (0.357, 0.167, 0.5) | −0.292 | −0.236 | −0.159 | −0.137 | −0.091 | 0.010 | 0.016 | 0.110 |
| (0.357, 0.5, 0) | −0.215 | 0.011 | 0.011 | 0.173 | 0.173 | 0.335 | 0.335 | 0.400 |
| (0.357, 0, 0) | −0.410 | −0.236 | −0.209 | −0.134 | −0.071 | −0.063 | −0.047 | −0.046 |
| (0.286, 0.25, 0) | −0.330 | −0.250 | −0.153 | −0.112 | −0.088 | −0.012 | 0.159 | 0.265 |
| (0.143, 0.333, 0.25) | −0.456 | −0.375 | −0.311 | −0.243 | −0.149 | −0.073 | 0.012 | 0.275 |
| (0.5, 0.25, 0.5) | −0.157 | −0.116 | −0.116 | 0.013 | 0.013 | 0.231 | 0.231 | 0.247 |
| (0.429, 0.333, 0.5) | −0.174 | −0.063 | −0.013 | 0.070 | 0.149 | 0.191 | 0.280 | 0.321 |
| (0.5, 0.167, 0) | −0.292 | −0.073 | −0.073 | 0.014 | 0.014 | 0.056 | 0.056 | 0.099 |
| (0.143, 0.333, 0) | −0.479 | −0.368 | −0.282 | −0.233 | −0.143 | −0.108 | 0.014 | 0.285 |
| (0, 0, 0.25) | −0.683 | −0.466 | −0.385 | −0.188 | −0.014 | 0.064 | 0.270 | 0.380 |
| (0.357, 0.333, 0.25) | −0.215 | −0.050 | −0.014 | 0.023 | 0.106 | 0.193 | 0.262 | 0.309 |
| (0.214, 0.167, 0) | −0.473 | −0.444 | −0.339 | −0.283 | −0.258 | −0.047 | −0.015 | 0.263 |
| (0.5, 0.167, 0.25) | −0.285 | −0.089 | −0.089 | −0.015 | −0.015 | 0.074 | 0.074 | 0.117 |
| (0, 0.25, 0.25) | −0.480 | −0.396 | −0.330 | −0.325 | −0.167 | −0.092 | 0.015 | 0.147 |
| (0.429, 0, 0.5) | −0.260 | −0.206 | −0.190 | −0.164 | −0.135 | −0.089 | −0.075 | −0.017 |
| (0.214, 0.333, 0.5) | −0.368 | −0.295 | −0.260 | −0.176 | −0.015 | 0.062 | 0.070 | 0.303 |
| (0.5, 0.333, 0.5) | −0.173 | −0.015 | −0.015 | 0.115 | 0.115 | 0.311 | 0.311 | 0.375 |
| (0.286, 0.083, 0) | −0.460 | −0.344 | −0.280 | −0.209 | −0.194 | −0.124 | −0.016 | 0.125 |
| (0.357, 0.25, 0.25) | −0.284 | −0.187 | −0.060 | −0.016 | 0.021 | 0.051 | 0.120 | 0.189 |
| (0, 0.417, 0.25) | −0.344 | −0.274 | −0.176 | −0.171 | −0.125 | 0.016 | 0.080 | 0.181 |
| (0, 0.417, 0.5) | −0.345 | −0.256 | −0.171 | −0.170 | −0.122 | 0.016 | 0.081 | 0.190 |
| (0.143, 0, 0) | −0.640 | −0.497 | −0.449 | −0.449 | −0.095 | −0.017 | 0.164 | 0.241 |
| (0, 0.417, 0) | −0.355 | −0.330 | −0.176 | −0.170 | −0.131 | 0.017 | 0.080 | 0.172 |
| (0.357, 0, 0.25) | −0.355 | −0.240 | −0.214 | −0.137 | −0.096 | −0.075 | −0.072 | −0.017 |
| (0.214, 0.25, 0.25) | −0.457 | −0.378 | −0.266 | −0.213 | −0.142 | −0.105 | 0.017 | 0.302 |
| (0.429, 0.417, 0.5) | −0.116 | −0.017 | 0.096 | 0.209 | 0.220 | 0.225 | 0.290 | 0.326 |
| (0, 0.083, 0) | −0.728 | −0.502 | −0.422 | −0.256 | −0.018 | 0.108 | 0.333 | 0.347 |
| (0.429, 0.417, 0) | −0.152 | −0.081 | 0.018 | 0.175 | 0.194 | 0.322 | 0.386 | 0.388 |
| (0.5, 0, 0.25) | −0.244 | −0.163 | −0.163 | −0.082 | −0.082 | −0.018 | −0.018 | 0.042 |
| (0.5, 0.5, 0.25) | −0.018 | −0.018 | −0.018 | 0.295 | 0.295 | 0.295 | 0.295 | 0.530 |
| (0.143, 0.417, 0.5) | −0.406 | −0.325 | −0.251 | −0.129 | −0.018 | 0.051 | 0.150 | 0.299 |
| (0.214, 0.417, 0.5) | −0.369 | −0.270 | −0.161 | −0.070 | −0.018 | 0.149 | 0.261 | 0.333 |
| (0, 0.25, 0) | −0.469 | −0.407 | −0.377 | −0.368 | −0.159 | −0.019 | 0.029 | 0.093 |
| (0.071, 0, 0.25) | −0.700 | −0.493 | −0.387 | −0.250 | −0.073 | 0.019 | 0.242 | 0.326 |
| (0.429, 0, 0.25) | −0.267 | −0.195 | −0.194 | −0.172 | −0.094 | −0.086 | −0.077 | −0.019 |
| (0.357, 0.5, 0.25) | −0.185 | 0.019 | 0.019 | 0.170 | 0.170 | 0.245 | 0.245 | 0.462 |
| (0.357, 0.167, 0) | −0.295 | −0.232 | −0.154 | −0.121 | −0.063 | 0.020 | 0.042 | 0.081 |
| (0.357, 0.167, 0.25) | −0.291 | −0.239 | −0.173 | −0.099 | −0.071 | −0.020 | 0.037 | 0.101 |
| (0.286, 0.25, 0.25) | −0.337 | −0.257 | −0.187 | −0.120 | −0.040 | −0.020 | 0.134 | 0.254 |
| (0.143, 0.417, 0.25) | −0.398 | −0.319 | −0.231 | −0.106 | −0.020 | 0.055 | 0.131 | 0.296 |
| (0.214, 0.417, 0) | −0.424 | −0.220 | −0.081 | 0.021 | 0.044 | 0.164 | 0.173 | 0.312 |
| (0.5, 0.083, 0.5) | −0.309 | −0.157 | −0.157 | −0.070 | −0.070 | −0.021 | −0.021 | 0.045 |
| (0.214, 0.333, 0) | −0.387 | −0.283 | −0.177 | −0.133 | −0.028 | −0.022 | 0.127 | 0.298 |
| (0, 0.167, 0.25) | −0.589 | −0.470 | −0.376 | −0.269 | −0.092 | −0.022 | 0.180 | 0.250 |
| (0.429, 0.167, 0.25) | −0.251 | −0.184 | −0.132 | −0.116 | −0.046 | 0.022 | 0.094 | 0.122 |
| (0.5, 0.167, 0.5) | −0.278 | −0.126 | −0.126 | −0.023 | −0.023 | 0.092 | 0.092 | 0.126 |
| (0.429, 0.167, 0) | −0.227 | −0.152 | −0.148 | −0.091 | −0.045 | −0.025 | 0.079 | 0.127 |
| (0.429, 0.167, 0.5) | −0.261 | −0.220 | −0.186 | −0.098 | −0.025 | 0.025 | 0.111 | 0.116 |
| (0.143, 0.417, 0) | −0.385 | −0.305 | −0.207 | −0.076 | −0.026 | 0.084 | 0.086 | 0.292 |
| (0.429, 0.083, 0.5) | −0.281 | −0.216 | −0.211 | −0.151 | −0.079 | −0.069 | −0.049 | 0.026 |
| (0.286, 0.167, 0.25) | −0.386 | −0.317 | −0.273 | −0.183 | −0.126 | −0.103 | 0.027 | 0.197 |
| (0.071, 0.167, 0) | −0.558 | −0.451 | −0.442 | −0.374 | −0.084 | −0.028 | 0.194 | 0.218 |
| (0.357, 0.25, 0) | −0.297 | −0.139 | −0.096 | −0.074 | 0.028 | 0.098 | 0.120 | 0.158 |
| (0.286, 0.333, 0.25) | −0.305 | −0.182 | −0.104 | −0.028 | 0.086 | 0.122 | 0.221 | 0.301 |
| (0.214, 0.083, 0.5) | −0.625 | −0.483 | −0.344 | −0.283 | −0.183 | −0.103 | 0.028 | 0.135 |
| (0, 0.5, 0) | −0.370 | −0.104 | −0.104 | 0.029 | 0.029 | 0.097 | 0.097 | 0.208 |
| (0.429, 0.5, 0.25) | −0.122 | 0.029 | 0.029 | 0.196 | 0.196 | 0.336 | 0.336 | 0.465 |
| (0.286, 0.25, 0.5) | −0.355 | −0.224 | −0.215 | −0.154 | −0.029 | 0.038 | 0.075 | 0.247 |
| (0.357, 0.417, 0.25) | −0.189 | −0.030 | 0.080 | 0.093 | 0.150 | 0.239 | 0.272 | 0.340 |
| (0.429, 0.5, 0) | −0.101 | −0.031 | −0.031 | 0.190 | 0.190 | 0.371 | 0.371 | 0.450 |
| (0.214, 0.167, 0.25) | −0.526 | −0.411 | −0.325 | −0.251 | −0.238 | −0.069 | −0.031 | 0.245 |
| (0.429, 0.25, 0.25) | −0.219 | −0.179 | −0.079 | −0.031 | 0.078 | 0.121 | 0.187 | 0.269 |
| (0.286, 0.5, 0) | −0.427 | −0.032 | −0.032 | 0.169 | 0.169 | 0.274 | 0.274 | 0.407 |
| (0.357, 0.083, 0.25) | −0.352 | −0.210 | −0.176 | −0.137 | −0.126 | −0.103 | −0.055 | 0.032 |
| (0, 0.083, 0.5) | −0.637 | −0.562 | −0.308 | −0.146 | −0.088 | −0.032 | 0.210 | 0.368 |
| (0.429, 0.333, 0.25) | −0.200 | −0.110 | 0.033 | 0.099 | 0.156 | 0.201 | 0.327 | 0.361 |
| (0.5, 0, 0.5) | −0.199 | −0.185 | −0.185 | −0.081 | −0.081 | −0.033 | −0.033 | 0.041 |
| (0.286, 0.417, 0) | −0.358 | −0.082 | 0.034 | 0.096 | 0.108 | 0.232 | 0.325 | 0.326 |
| (0.357, 0.25, 0.5) | −0.295 | −0.178 | −0.048 | −0.045 | 0.035 | 0.078 | 0.132 | 0.204 |
| (0.357, 0.417, 0.5) | −0.144 | 0.035 | 0.047 | 0.054 | 0.106 | 0.189 | 0.278 | 0.314 |
| (0.071, 0, 0) | −0.763 | −0.504 | −0.424 | −0.317 | −0.037 | 0.093 | 0.311 | 0.326 |
| (0.071, 0.417, 0) | −0.375 | −0.300 | −0.243 | −0.139 | −0.115 | 0.037 | 0.086 | 0.215 |
| (0.143, 0.5, 0) | −0.436 | −0.096 | −0.096 | −0.037 | −0.037 | 0.123 | 0.123 | 0.215 |
| (0.5, 0.083, 0) | −0.231 | −0.159 | −0.159 | −0.065 | −0.065 | 0.038 | 0.038 | 0.063 |
| (0.143, 0.25, 0) | −0.478 | −0.440 | −0.304 | −0.293 | −0.260 | −0.082 | −0.038 | 0.258 |
| (0, 0.5, 0.25) | −0.319 | −0.104 | −0.104 | 0.038 | 0.038 | 0.097 | 0.097 | 0.201 |
| (0.429, 0.333, 0) | −0.224 | −0.146 | 0.039 | 0.100 | 0.189 | 0.272 | 0.292 | 0.367 |
| (0.5, 0.5, 0) | −0.039 | −0.039 | −0.039 | 0.282 | 0.282 | 0.282 | 0.282 | 0.562 |
| (0, 0.083, 0.25) | −0.669 | −0.478 | −0.386 | −0.205 | −0.044 | 0.040 | 0.263 | 0.350 |
| (0.214, 0.167, 0.5) | −0.537 | −0.428 | −0.320 | −0.220 | −0.153 | −0.148 | −0.040 | 0.230 |
| (0.286, 0, 0) | −0.436 | −0.398 | −0.301 | −0.276 | −0.138 | −0.080 | −0.064 | 0.041 |
| (0.214, 0.25, 0) | −0.434 | −0.365 | −0.247 | −0.206 | −0.188 | −0.104 | 0.041 | 0.304 |
| (0.286, 0.5, 0.5) | −0.329 | −0.073 | −0.073 | 0.041 | 0.041 | 0.258 | 0.258 | 0.491 |
| (0.429, 0.417, 0.25) | −0.130 | −0.044 | 0.042 | 0.177 | 0.212 | 0.297 | 0.327 | 0.370 |
| (0.214, 0.25, 0.5) | −0.440 | −0.387 | −0.274 | −0.221 | −0.134 | −0.045 | −0.042 | 0.305 |

For the density VASP printed:

```
       N       E                     dE             d eps       ncg     rms          rms(c)
DAV:   1    -0.238398532856E+04   -0.23840E+04   -0.11776E+04 17852   0.131E+02    0.100E+02
DAV:   2    -0.827565636734E+04   -0.58917E+04   -0.14164E+05 17868   0.403E+02    0.139E+02
DAV:   3    -0.109404607876E+04    0.71816E+04   -0.14516E+04 16304   0.291E+02    0.941E+01
DAV:   4    -0.496760183550E+03    0.59729E+03   -0.75254E+03 16832   0.166E+02    0.600E+01
DAV:   5    -0.739910927382E+03   -0.24315E+03   -0.20070E+03 16160   0.105E+02    0.379E+01
DAV:   6    -0.676104634817E+03    0.63806E+02   -0.33555E+02 16400   0.442E+01    0.395E+01
DAV:   7    -0.679150835738E+03   -0.30462E+01   -0.78468E+01 17648   0.158E+01    0.366E+01
DAV:   8    -0.681378489209E+03   -0.22277E+01   -0.96885E+00 17448   0.518E+00    0.357E+01
DAV:   9    -0.682604223324E+03   -0.12257E+01   -0.28026E+00 15264   0.275E+00    0.343E+01
DAV:  10    -0.668474308033E+03    0.14130E+02   -0.73052E+00 14344   0.444E+00    0.284E+01
DAV:  11    -0.665011317066E+03    0.34630E+01   -0.26864E+01 14912   0.915E+00    0.181E+01
DAV:  12    -0.655269360215E+03    0.97420E+01   -0.31712E+01 14472   0.872E+00    0.129E+01
DAV:  13    -0.657329271498E+03   -0.20599E+01   -0.13798E+01 14504   0.645E+00    0.121E+01
DAV:  14    -0.657341589342E+03   -0.12318E-01   -0.16612E+00 16968   0.207E+00    0.119E+01
DAV:  15    -0.657234416254E+03    0.10717E+00   -0.30486E-01 14456   0.610E-01    0.118E+01
DAV:  16    -0.657250843330E+03   -0.16427E-01   -0.20956E-01 14872   0.398E-01    0.115E+01
DAV:  17    -0.656718367805E+03    0.53248E+00   -0.18929E-01 13664   0.599E-01    0.110E+01
DAV:  18    -0.655702638450E+03    0.10157E+01   -0.74600E+00 13952   0.469E+00    0.906E+00
DAV:  19    -0.655675468221E+03    0.27170E-01   -0.14651E+00 14912   0.265E+00    0.830E+00
DAV:  20    -0.655390827700E+03    0.28464E+00   -0.24451E-01 14304   0.115E+00    0.797E+00
DAV:  21    -0.654833669446E+03    0.55716E+00   -0.11747E+00 13640   0.275E+00    0.772E+00
DAV:  22    -0.654332910501E+03    0.50076E+00   -0.14170E+00 14048   0.287E+00    0.757E+00
DAV:  23    -0.654485627509E+03   -0.15272E+00   -0.36266E-01 13508   0.143E+00    0.794E+00
DAV:  24    -0.654641423078E+03   -0.15580E+00   -0.26776E-01 14832   0.111E+00    0.829E+00
DAV:  25    -0.654867252092E+03   -0.22583E+00   -0.11086E-01 14296   0.747E-01    0.849E+00
DAV:  26    -0.654978771484E+03   -0.11152E+00   -0.91499E-02 13744   0.589E-01    0.821E+00
DAV:  27    -0.654761917874E+03    0.21685E+00   -0.10227E-01 12624   0.742E-01    0.784E+00
DAV:  28    -0.654668617131E+03    0.93301E-01   -0.34146E-02 15352   0.437E-01    0.761E+00
DAV:  29    -0.654662282705E+03    0.63344E-02   -0.37060E-03 14824   0.181E-01    0.747E+00
DAV:  30    -0.654507316016E+03    0.15497E+00   -0.24178E-02 13312   0.325E-01    0.690E+00
DAV:  31    -0.654286740812E+03    0.22058E+00   -0.91571E-02 13960   0.607E-01    0.597E+00
DAV:  32    -0.654275430326E+03    0.11310E-01   -0.24078E-02 15656   0.304E-01    0.570E+00
DAV:  33    -0.654249730512E+03    0.25700E-01   -0.29660E-03 14000   0.125E-01    0.554E+00
DAV:  34    -0.654122729974E+03    0.12700E+00   -0.53711E-02 15216   0.617E-01    0.457E+00
DAV:  35    -0.654050526523E+03    0.72203E-01   -0.41304E-02 16604   0.458E-01    0.397E+00
DAV:  36    -0.654028728819E+03    0.21798E-01   -0.11226E-02 16552   0.234E-01    0.360E+00
DAV:  37    -0.653983262844E+03    0.45466E-01   -0.13185E-02 16556   0.305E-01    0.315E+00
DAV:  38    -0.653940638676E+03    0.42624E-01   -0.25462E-02 16656   0.393E-01    0.261E+00
DAV:  39    -0.653916067642E+03    0.24571E-01   -0.27352E-02 16760   0.378E-01    0.207E+00
DAV:  40    -0.653911098411E+03    0.49692E-02   -0.81631E-03 14360   0.221E-01    0.184E+00
DAV:  41    -0.653893944088E+03    0.17154E-01   -0.18736E-02 16064   0.411E-01    0.135E+00
DAV:  42    -0.653880923100E+03    0.13021E-01   -0.35626E-02 15696   0.559E-01    0.699E-01
DAV:  43    -0.653881367266E+03   -0.44417E-03   -0.13592E-02 15112   0.201E-01    0.491E-01
DAV:  44    -0.653880340975E+03    0.10263E-02   -0.42927E-03 12872   0.188E-01    0.295E-01
DAV:  45    -0.653879960497E+03    0.38048E-03   -0.21383E-03 15520   0.107E-01    0.190E-01
DAV:  46    -0.653879487373E+03    0.47312E-03   -0.18887E-03 13496   0.138E-01    0.757E-02
DAV:  47    -0.653879281638E+03    0.20573E-03   -0.26423E-03 15984   0.141E-01    0.108E-01
DAV:  48    -0.653879312546E+03   -0.30908E-04   -0.75040E-04 11856   0.577E-02    0.103E-01
DAV:  49    -0.653879259650E+03    0.52896E-04   -0.86993E-05  7936   0.344E-02    0.669E-02
DAV:  50    -0.653879270412E+03   -0.10762E-04   -0.36720E-05  6912   0.199E-02    0.605E-02
DAV:  51    -0.653879264782E+03    0.56301E-05   -0.27130E-05  6608   0.213E-02    0.491E-02
DAV:  52    -0.653879254207E+03    0.10575E-04   -0.81725E-05  6588   0.279E-02    0.191E-02
DAV:  53    -0.653879258971E+03   -0.47646E-05   -0.28790E-05  6352   0.235E-02
   1 F= -.65387926E+03 E0= -.65381105E+03  d E =-.136426E+00
```

### The Fermi surface

Counting the electrons on the fine mesh at 300 K puts the Fermi level −6 meV from VASP's. The sheets are:

| Band | Share of the zone filled | States per eV and cell | Speed (10⁶ m/s) | Width (eV) |
| --- | --- | --- | --- | --- |
| 129 | 0.998 | 0.150 | 0.18 | 0.77 |
| 130 | 0.996 | 0.246 | 0.16 | 0.69 |
| 131 | 0.950 | 1.82 | 0.18 | 0.68 |
| 132 | 0.882 | 2.62 | 0.21 | 0.55 |
| 133 | 0.764 | 3.25 | 0.21 | 0.76 |
| 134 | 0.659 | 4.35 | 0.19 | 0.57 |
| 135 | 0.483 | 4.87 | 0.22 | 0.53 |
| 136 | 0.218 | 5.16 | 0.21 | 0.49 |
| 137 | 0.035 | 1.66 | 0.16 | 0.61 |
| 138 | 0.012 | 0.692 | 0.16 | 0.59 |
| 139 | 0.004 | 0.213 | 0.22 | 0.67 |

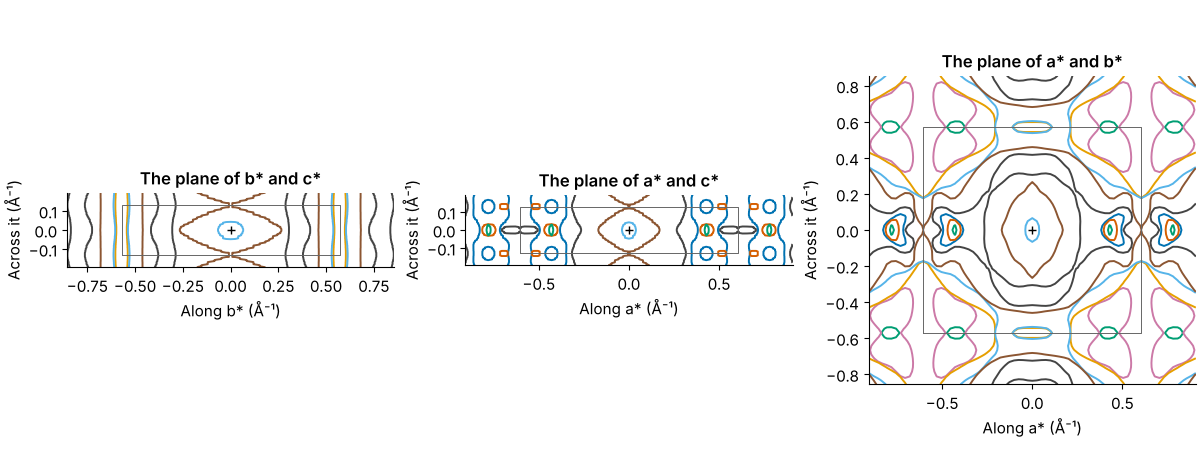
The Fermi surface of TbNd2Zr3 (F1), cut by three planes through Γ, which the cross marks. The grey outline is one cell of the reciprocal lattice, whose a*, b* and c* lie along the Cartesian directions (0.00, 0.00, −1.00), (0.00, −1.00, 0.00) and (−1.00, 0.00, 0.00). Colours tell neighbouring bands apart, and repeat.

### Conduction

With one time τ between collisions, σ/τ = e² ∑ vv (−∂f/∂E) over a unit volume. At 300 K, in 10¹⁹ S/(m s), it is:

```
    3.778     0.000     0.000
    0.000    10.766     0.000
    0.000     0.000     8.640
```

Each principal value gives a plasma energy ħ√(σ/τε₀). With one free path λ instead, σ/λ is the same sum with each term over its speed. In 10¹⁴ S/m² it is:

```
    1.858     0.000     0.000
    0.000     4.887     0.000
    0.000     0.000     3.991
```

11 bands cross the Fermi level, with 1.0 states per eV and atom and a root mean square speed of 0.20×10⁶ m/s. The unscreened plasma energies along the principal axes are 1.4, 2.1 and 2.3 eV. The product of the resistivity and the free path is 28×10⁻¹⁶ Ω m², the inverse of the mean σ/λ, which is for grains side by side.

| T (K) | Fermi level (meV) | States per eV and atom | σ/τ (S/(m s)) | σ/τ on the coarser mesh | S (μV/K) | S on the coarser mesh |
| --- | --- | --- | --- | --- | --- | --- |
| 300 | −6 | 1.04 | 7.73×10¹⁹ | 5.01×10¹⁹ | −0.1 | −6.1 |
| 600 | −1 | 1.04 | 7.55×10¹⁹ | 5.02×10¹⁹ | +1.0 | −5.9 |
| 900 | +3 | 1.05 | 7.49×10¹⁹ | 5.05×10¹⁹ | −1.2 | −7.4 |

### Limits

With the bands that adjoin them, those at the Fermi level span at least 2.8 eV. A large cell folds its bands, so one band's width doesn't show that the electrons are localised. Two bands touch within 0.1 eV of the Fermi level. The Fourier series rounds that crossing, which tends to make the density of states too high and the speeds too low. A mesh twice as coarse, on the same density, changes the mean σ/τ by 35%, and a Fourier series smooths the places where bands cross. Spin–orbit coupling is left out. The time between collisions wasn't calculated, since that needs the coupling to phonons, so no resistivity is predicted. One time for all carriers often gives a metal's Seebeck coefficient the wrong sign.
